# Absorption with the atoms in motion: Cs15Na3Nb2V2AsPO24, polymorph F2

The nominal charges in Cs15Na3Nb2V2AsPO24 are Cs +1, Na +1, Nb +5, V +5, As +5, P +5 and O -2.

## Absorption with the atoms in motion, of Cs15Na3Nb2V2AsPO24 in polymorph F2

Structure: F2-1 (P1), 48 atoms, which stands for 44% of the polymorph's weight at 300 K; these results are for that ordering alone

Displacing a supercell's atoms lets light drive transitions that the static crystal forbids, by momentum or by symmetry, and it shifts and smears the allowed ones. So the independent-particle spectrum of the main supercell of 96 atoms, from the calculation of the gap against temperature, is compared at rest and as displaced for 300 K. Each is VASP's, in r²SCAN+rVV10 at the held density, on a 2×2×2 mesh of 4 distinct wave vectors, with Gaussians of 0.1 eV. It is used up to 7.25 eV, within which the empty bands cover every transition. The density comes from one wave vector and the mesh need not have the crystal's symmetry, so directions that should be alike can differ a little.

### At rest

The least gap on the mesh is 4.1938 eV. VASP printed these diagonal components:

```
  frequency dependent IMAGINARY DIELECTRIC FUNCTION (independent particle, no local field effects) density-density
     E(ev)      X         Y         Z
    3.000000    0.000000    0.000000    0.000000
    3.100000    0.000000    0.000000    0.000000
    3.200000    0.000000    0.000000    0.000000
    3.300000    0.000000    0.000000    0.000000
    3.400000    0.000000    0.000000    0.000000
    3.500000    0.000000    0.000000    0.000000
    3.600000    0.000000    0.000000    0.000000
    3.700000    0.000000    0.000000    0.000000
    3.800000    0.000000    0.000000    0.000000
    3.900000    0.000000    0.000000    0.000000
    4.000000    0.000010    0.000016    0.000008
    4.100000    0.000563    0.000777    0.000532
    4.200000    0.008585    0.009268    0.009145
    4.300000    0.043339    0.035809    0.040185
    4.400000    0.097197    0.078301    0.060717
    4.500000    0.334532    0.269004    0.119171
    4.600000    1.065031    0.890156    0.742108
    4.700000    1.880547    1.816728    1.709931
    4.800000    1.776529    1.827070    1.833679
    4.900000    0.941025    0.980898    1.292144
    5.000000    0.422394    0.405426    0.508674
    5.100000    0.302003    0.244778    0.192597
    5.200000    0.225724    0.212267    0.161266
    5.300000    0.198503    0.255858    0.189474
    5.400000    0.395359    0.450180    0.330239
    5.500000    0.885108    0.880853    0.692497
    5.600000    1.317022    1.269377    1.170821
    5.700000    1.526030    1.440882    1.484623
    5.800000    1.579255    1.400658    1.533418
    5.900000    1.756654    1.536000    1.622330
    6.000000    2.302729    1.799741    2.049582
    6.100000    2.800849    2.152601    2.427974
    6.200000    3.022401    2.544953    2.866459
    6.300000    3.024711    2.665237    2.947238
    6.400000    2.671474    2.635472    2.803815
    6.500000    2.425578    2.446770    2.629809
    6.600000    2.420604    2.527562    2.593032
    6.700000    2.480046    2.708064    2.540294
    6.800000    2.883861    2.868350    2.717178
    6.900000    3.364574    2.921616    3.047292
    7.000000    3.441103    3.056592    3.231913
    7.100000    3.166477    3.266409    3.291460
    7.200000    2.806428    3.119473    3.127239
```

### At 300 K, pattern 1, forward

The least gap on the mesh is 3.8665 eV. VASP printed these diagonal components:

```
  frequency dependent IMAGINARY DIELECTRIC FUNCTION (independent particle, no local field effects) density-density
     E(ev)      X         Y         Z
    3.000000    0.000000    0.000000    0.000000
    3.100000    0.000000    0.000000    0.000000
    3.200000    0.000000    0.000000    0.000000
    3.300000    0.000000    0.000000    0.000000
    3.400000    0.000000    0.000000    0.000000
    3.500000    0.000000    0.000000    0.000000
    3.600000    0.000000    0.000002    0.000001
    3.700000    0.000019    0.000137    0.000069
    3.800000    0.000592    0.002043    0.000891
    3.900000    0.003367    0.008184    0.003330
    4.000000    0.005722    0.016091    0.007898
    4.100000    0.016106    0.028314    0.023176
    4.200000    0.062190    0.077515    0.071866
    4.300000    0.189862    0.187953    0.206785
    4.400000    0.503930    0.405860    0.653619
    4.500000    1.130820    1.041751    1.507771
    4.600000    1.445993    1.635737    1.850676
    4.700000    0.996069    1.509070    1.488352
    4.800000    0.714263    0.903807    0.923508
    4.900000    0.572818    0.551127    0.558687
    5.000000    0.376657    0.367492    0.412872
    5.100000    0.358013    0.370272    0.456629
    5.200000    0.492535    0.525736    0.602820
    5.300000    0.785880    0.827003    1.021590
    5.400000    1.242239    1.211238    1.672316
    5.500000    1.702590    1.524814    2.469311
    5.600000    2.047964    1.886248    2.625770
    5.700000    2.354174    2.228944    2.520011
    5.800000    2.400242    2.119623    2.439598
    5.900000    2.378152    2.208568    2.250073
    6.000000    2.501078    2.467114    2.188237
    6.100000    2.492626    2.538014    2.206025
    6.200000    2.588535    2.394206    2.182560
    6.300000    2.699864    2.339720    2.230709
    6.400000    2.687616    2.294690    2.210676
    6.500000    2.641634    2.355976    2.356397
    6.600000    2.718555    2.594508    2.626854
    6.700000    2.770538    2.852240    2.798033
    6.800000    2.852442    2.802482    2.914621
    6.900000    3.028477    2.861008    2.988457
    7.000000    3.126735    2.914142    3.092752
    7.100000    3.161505    3.012678    3.438120
    7.200000    3.154339    3.214531    3.470355
```

### At 300 K, pattern 1, reversed

The least gap on the mesh is 3.7450 eV. VASP printed these diagonal components:

```
  frequency dependent IMAGINARY DIELECTRIC FUNCTION (independent particle, no local field effects) density-density
     E(ev)      X         Y         Z
    3.000000    0.000000    0.000000    0.000000
    3.100000    0.000000    0.000000    0.000000
    3.200000    0.000000    0.000000    0.000000
    3.300000    0.000000    0.000000    0.000000
    3.400000    0.000000    0.000000    0.000000
    3.500000    0.000003    0.000001    0.000001
    3.600000    0.000201    0.000076    0.000051
    3.700000    0.003108    0.001559    0.000901
    3.800000    0.013230    0.009282    0.003578
    3.900000    0.022078    0.020754    0.006500
    4.000000    0.042619    0.049041    0.017784
    4.100000    0.092175    0.118168    0.055163
    4.200000    0.232095    0.305906    0.172994
    4.300000    0.472557    0.530422    0.493809
    4.400000    0.819050    0.640621    0.704154
    4.500000    1.252002    0.668541    0.647989
    4.600000    1.349854    0.842802    0.652088
    4.700000    0.987291    1.252119    0.907754
    4.800000    0.616964    0.989928    1.020564
    4.900000    0.584595    0.719327    0.756467
    5.000000    0.563053    0.496494    0.429296
    5.100000    0.459720    0.397236    0.336211
    5.200000    0.554888    0.454914    0.462549
    5.300000    0.680434    0.553295    0.731214
    5.400000    0.789496    0.782653    0.970544
    5.500000    0.999957    1.305581    1.058089
    5.600000    1.312800    1.645861    1.273812
    5.700000    1.692392    1.654751    1.650441
    5.800000    2.104523    1.775212    1.969251
    5.900000    2.460697    1.965984    2.276751
    6.000000    2.467515    2.177693    2.396412
    6.100000    2.356847    2.217346    2.284515
    6.200000    2.454131    2.198369    2.302673
    6.300000    2.573351    2.227098    2.392890
    6.400000    2.453287    2.200067    2.451010
    6.500000    2.374328    2.243563    2.531486
    6.600000    2.435978    2.347137    2.744584
    6.700000    2.729758    2.549752    2.798556
    6.800000    2.997603    2.984221    2.869801
    6.900000    3.188229    3.374828    3.141295
    7.000000    3.295822    3.224939    3.335642
    7.100000    3.437433    3.149120    3.432564
    7.200000    3.395289    3.225676    3.223656
```

### At 300 K, pattern 2, forward

The least gap on the mesh is 3.8422 eV. VASP printed these diagonal components:

```
  frequency dependent IMAGINARY DIELECTRIC FUNCTION (independent particle, no local field effects) density-density
     E(ev)      X         Y         Z
    3.000000    0.000000    0.000000    0.000000
    3.100000    0.000000    0.000000    0.000000
    3.200000    0.000000    0.000000    0.000000
    3.300000    0.000000    0.000000    0.000000
    3.400000    0.000000    0.000000    0.000000
    3.500000    0.000000    0.000000    0.000000
    3.600000    0.000005    0.000002    0.000001
    3.700000    0.000233    0.000095    0.000062
    3.800000    0.001637    0.000705    0.000544
    3.900000    0.004871    0.001559    0.003942
    4.000000    0.018990    0.007515    0.016548
    4.100000    0.063993    0.051529    0.028756
    4.200000    0.184997    0.118493    0.066951
    4.300000    0.382740    0.183858    0.173843
    4.400000    0.716461    0.481008    0.375094
    4.500000    1.032101    0.830829    0.695968
    4.600000    1.439578    0.952270    0.852757
    4.700000    1.420651    1.152104    1.039509
    4.800000    1.098561    1.250078    1.389514
    4.900000    0.667240    0.895323    0.883594
    5.000000    0.490538    0.540956    0.478683
    5.100000    0.489880    0.452638    0.470319
    5.200000    0.596276    0.571402    0.578487
    5.300000    0.868874    0.793100    0.850960
    5.400000    1.129747    1.014767    1.309564
    5.500000    1.475614    1.278231    1.867395
    5.600000    2.040576    1.633266    2.328186
    5.700000    2.352457    1.877618    2.425397
    5.800000    2.292022    1.803472    2.287988
    5.900000    2.282961    1.786907    2.180448
    6.000000    2.251369    2.006703    2.189076
    6.100000    2.336570    2.307534    2.422084
    6.200000    2.396540    2.436514    2.641088
    6.300000    2.212292    2.394521    2.672438
    6.400000    2.177609    2.413423    2.506096
    6.500000    2.344762    2.482586    2.580812
    6.600000    2.607025    2.638153    2.820496
    6.700000    2.739062    2.726206    2.820979
    6.800000    2.675132    2.717895    2.966548
    6.900000    2.693987    2.868382    3.144103
    7.000000    3.007840    3.006823    3.237196
    7.100000    3.289124    3.015883    3.223273
    7.200000    3.561405    3.082061    3.236069
```

### At 300 K, pattern 2, reversed

The least gap on the mesh is 3.6072 eV. VASP printed these diagonal components:

```
  frequency dependent IMAGINARY DIELECTRIC FUNCTION (independent particle, no local field effects) density-density
     E(ev)      X         Y         Z
    3.000000    0.000000    0.000000    0.000000
    3.100000    0.000000    0.000000    0.000000
    3.200000    0.000000    0.000000    0.000000
    3.300000    0.000000    0.000000    0.000000
    3.400000    0.000010    0.000002    0.000010
    3.500000    0.000251    0.000069    0.000256
    3.600000    0.001327    0.000850    0.001188
    3.700000    0.004594    0.003061    0.003982
    3.800000    0.009354    0.006484    0.011693
    3.900000    0.009802    0.010401    0.012128
    4.000000    0.021126    0.016538    0.012189
    4.100000    0.064535    0.102009    0.044985
    4.200000    0.197923    0.358358    0.167710
    4.300000    0.510738    0.769130    0.444944
    4.400000    0.841606    1.032877    0.954473
    4.500000    1.116830    1.017476    1.282611
    4.600000    1.152485    1.139717    1.230458
    4.700000    1.029363    1.068924    0.877400
    4.800000    0.842258    0.812694    0.641047
    4.900000    0.588252    0.561235    0.592502
    5.000000    0.569501    0.602092    0.506439
    5.100000    0.749831    0.901753    0.528360
    5.200000    1.036501    1.321813    0.793595
    5.300000    1.316902    1.723341    1.158424
    5.400000    1.613836    1.796253    1.483597
    5.500000    1.830119    1.698700    1.553530
    5.600000    1.909039    1.558094    1.513890
    5.700000    1.912531    1.504101    1.575258
    5.800000    2.041048    1.572504    1.889034
    5.900000    2.049953    1.747989    2.182308
    6.000000    2.135245    2.053606    2.304597
    6.100000    2.280442    2.210878    2.342402
    6.200000    2.442785    2.281494    2.348354
    6.300000    2.696070    2.437510    2.389019
    6.400000    2.930907    2.781387    2.538465
    6.500000    2.869905    2.808744    2.628783
    6.600000    2.831233    2.720006    2.658002
    6.700000    2.945754    2.941618    2.600518
    6.800000    3.280106    3.356821    2.710527
    6.900000    3.619147    3.489538    3.096051
    7.000000    3.742669    3.481195    3.430667
    7.100000    3.541458    3.440377    3.400950
    7.200000    3.260035    3.348259    3.211613
```

### The onset and the weight

VASP's data file has the same curves more finely. Averaged over the three directions, over steps of 0.02 eV, and over each pair of arrangements, they are:

```
E (eV), at rest, pattern 1, pattern 2
3.48 0.0000 0.0000 0.0001
3.50 0.0000 0.0000 0.0001
3.52 0.0000 0.0000 0.0002
3.54 0.0000 0.0000 0.0002
3.56 0.0000 0.0000 0.0003
3.58 0.0000 0.0000 0.0004
3.60 0.0000 0.0001 0.0006
3.62 0.0000 0.0001 0.0007
3.64 0.0000 0.0002 0.0009
3.66 0.0000 0.0003 0.0012
3.68 0.0000 0.0006 0.0016
3.70 0.0000 0.0010 0.0020
3.72 0.0000 0.0015 0.0025
3.74 0.0000 0.0021 0.0032
3.76 0.0000 0.0029 0.0038
3.78 0.0000 0.0039 0.0045
3.80 0.0000 0.0050 0.0051
3.82 0.0000 0.0060 0.0056
3.84 0.0000 0.0072 0.0060
3.86 0.0000 0.0083 0.0063
3.88 0.0000 0.0095 0.0067
3.90 0.0000 0.0107 0.0071
3.92 0.0000 0.0122 0.0078
3.94 0.0000 0.0140 0.0089
3.96 0.0000 0.0164 0.0104
3.98 0.0000 0.0194 0.0125
4.00 0.0000 0.0232 0.0156
4.02 0.0000 0.0278 0.0198
4.04 0.0001 0.0331 0.0257
4.06 0.0002 0.0393 0.0339
4.08 0.0003 0.0466 0.0450
4.10 0.0007 0.0557 0.0595
4.12 0.0012 0.0673 0.0776
4.14 0.0022 0.0824 0.0992
4.16 0.0037 0.1016 0.1240
4.18 0.0059 0.1255 0.1518
4.20 0.0091 0.1540 0.1826
4.22 0.0133 0.1868 0.2171
4.24 0.0186 0.2232 0.2562
4.26 0.0249 0.2624 0.3012
4.28 0.0321 0.3037 0.3529
4.30 0.0398 0.3470 0.4112
4.32 0.0477 0.3925 0.4747
4.34 0.0554 0.4411 0.5411
4.36 0.0628 0.4944 0.6076
4.38 0.0703 0.5542 0.6721
4.40 0.0789 0.6217 0.7334
4.42 0.0908 0.6976 0.7911
4.44 0.1089 0.7806 0.8460
4.46 0.1373 0.8682 0.8985
4.48 0.1805 0.9564 0.9486
4.50 0.2423 1.0410 0.9957
4.52 0.3260 1.1176 1.0381
4.54 0.4336 1.1830 1.0738
4.56 0.5659 1.2350 1.1012
4.58 0.7223 1.2726 1.1190
4.60 0.9001 1.2953 1.1274
4.62 1.0937 1.3031 1.1278
4.64 1.2938 1.2961 1.1226
4.66 1.4876 1.2743 1.1145
4.68 1.6607 1.2383 1.1060
4.70 1.7996 1.1895 1.0980
4.72 1.8945 1.1301 1.0902
4.74 1.9410 1.0637 1.0804
4.76 1.9393 0.9943 1.0652
4.78 1.8937 0.9260 1.0410
4.80 1.8105 0.8619 1.0049
4.82 1.6963 0.8040 0.9562
4.84 1.5581 0.7525 0.8966
4.86 1.4028 0.7066 0.8302
4.88 1.2381 0.6643 0.7624
4.90 1.0717 0.6239 0.6985
4.92 0.9118 0.5842 0.6428
4.94 0.7652 0.5450 0.5979
4.96 0.6374 0.5070 0.5647
4.98 0.5312 0.4719 0.5430
5.00 0.4467 0.4414 0.5320
5.02 0.3819 0.4172 0.5304
5.04 0.3330 0.4005 0.5372
5.06 0.2963 0.3917 0.5514
5.08 0.2684 0.3906 0.5722
5.10 0.2468 0.3967 0.5992
5.12 0.2301 0.4094 0.6319
5.14 0.2177 0.4279 0.6703
5.16 0.2089 0.4519 0.7142
5.18 0.2032 0.4813 0.7631
5.20 0.1999 0.5159 0.8166
5.22 0.1985 0.5558 0.8737
5.24 0.1987 0.6010 0.9335
5.26 0.2008 0.6514 0.9949
5.28 0.2058 0.7068 1.0569
5.30 0.2150 0.7668 1.1185
5.32 0.2304 0.8306 1.1786
5.34 0.2542 0.8974 1.2364
5.36 0.2883 0.9666 1.2911
5.38 0.3343 1.0379 1.3426
5.40 0.3927 1.1116 1.3911
5.42 0.4628 1.1881 1.4374
5.44 0.5432 1.2676 1.4822
5.46 0.6313 1.3492 1.5267
5.48 0.7243 1.4309 1.5716
5.50 0.8195 1.5097 1.6173
5.52 0.9144 1.5825 1.6635
5.54 1.0068 1.6473 1.7092
5.56 1.0950 1.7037 1.7531
5.58 1.1772 1.7532 1.7938
5.60 1.2519 1.7987 1.8302
5.62 1.3178 1.8427 1.8617
5.64 1.3743 1.8872 1.8883
5.66 1.4208 1.9322 1.9100
5.68 1.4571 1.9760 1.9274
5.70 1.4832 2.0164 1.9410
5.72 1.4998 2.0513 1.9516
5.74 1.5077 2.0794 1.9599
5.76 1.5091 2.1013 1.9669
5.78 1.5068 2.1189 1.9737
5.80 1.5047 2.1348 1.9811
5.82 1.5072 2.1520 1.9896
5.84 1.5189 2.1726 1.9994
5.86 1.5435 2.1975 2.0107
5.88 1.5835 2.2261 2.0236
5.90 1.6392 2.2567 2.0386
5.92 1.7089 2.2870 2.0561
5.94 1.7891 2.3146 2.0767
5.96 1.8753 2.3377 2.1005
5.98 1.9635 2.3550 2.1274
6.00 2.0505 2.3659 2.1569
6.02 2.1350 2.3708 2.1882
6.04 2.2172 2.3701 2.2205
6.06 2.2981 2.3652 2.2532
6.08 2.3791 2.3576 2.2855
6.10 2.4605 2.3493 2.3165
6.12 2.5414 2.3423 2.3455
6.14 2.6199 2.3383 2.3716
6.16 2.6929 2.3387 2.3936
6.18 2.7573 2.3439 2.4112
6.20 2.8104 2.3536 2.4242
6.22 2.8503 2.3666 2.4334
6.24 2.8763 2.3810 2.4403
6.26 2.8888 2.3944 2.4470
6.28 2.8890 2.4047 2.4555
6.30 2.8785 2.4103 2.4672
6.32 2.8586 2.4104 2.4826
6.34 2.8304 2.4058 2.5010
6.36 2.7945 2.3982 2.5208
6.38 2.7517 2.3898 2.5403
6.40 2.7034 2.3831 2.5578
6.42 2.6524 2.3799 2.5726
6.44 2.6026 2.3814 2.5849
6.46 2.5585 2.3882 2.5956
6.48 2.5240 2.4002 2.6066
6.50 2.5015 2.4176 2.6195
6.52 2.4909 2.4402 2.6351
6.54 2.4902 2.4681 2.6535
6.56 2.4960 2.5011 2.6735
6.58 2.5047 2.5382 2.6936
6.60 2.5137 2.5780 2.7124
6.62 2.5219 2.6183 2.7292
6.64 2.5302 2.6570 2.7445
6.66 2.5403 2.6920 2.7596
6.68 2.5550 2.7227 2.7762
6.70 2.5767 2.7497 2.7960
6.72 2.6074 2.7748 2.8199
6.74 2.6483 2.8007 2.8482
6.76 2.6991 2.8300 2.8802
6.78 2.7584 2.8643 2.9149
6.80 2.8233 2.9038 2.9512
6.82 2.8902 2.9468 2.9886
6.84 2.9551 2.9906 3.0270
6.86 3.0147 3.0320 3.0670
6.88 3.0669 3.0679 3.1088
6.90 3.1107 3.0966 3.1519
6.92 3.1467 3.1175 3.1947
6.94 3.1764 3.1322 3.2350
6.96 3.2015 3.1429 3.2701
6.98 3.2235 3.1529 3.2979
7.00 3.2430 3.1653 3.3172
7.02 3.2591 3.1819 3.3282
7.04 3.2697 3.2031 3.3321
7.06 3.2718 3.2273 3.3305
7.08 3.2626 3.2513 3.3254
7.10 3.2407 3.2715 3.3185
7.12 3.2065 3.2850 3.3109
7.14 3.1628 3.2909 3.3035
7.16 3.1138 3.2903 3.2966
7.18 3.0641 3.2858 3.2900
7.20 3.0182 3.2808 3.2832
7.22 2.9802 3.2777 3.2758
```

Each is summed from zero, a row standing for 0.01 eV on either side, and the table gives the photon energy by which the area reaches each value. Areas are used since the mesh leaves spikes in the curve itself.

| Area under ε₂ from zero (eV) | Reached at rest by (eV) | At 300 K, pattern 1 (eV) | At 300 K, pattern 2 (eV) | Shift (meV) |
| --- | --- | --- | --- | --- |
| 0.01 | 4.417 | 4.151 | 4.154 | −264 ± 2 |
| 0.03 | 4.527 | 4.266 | 4.256 | −266 ± 5 |
| 0.1 | 4.625 | 4.418 | 4.396 | −218 ± 11 |
| 0.3 | 4.746 | 4.608 | 4.602 | −141 ± 3 |
| 1 | 5.682 | 5.488 | 5.394 | −241 ± 47 |
| 3 | 6.568 | 6.406 | 6.367 | −181 ± 19 |

The area in each window, in eV, shows how the motion changes the absorption there.

| Window (eV) | At rest | At 300 K |
| --- | --- | --- |
| 3.5 to 4.0 | 0.0000 | 0.0024 ± 0.0003 |
| 4.0 to 4.5 | 0.0221 | 0.1777 ± 0.0098 |
| 4.5 to 5.0 | 0.5984 | 0.4735 ± 0.0022 |
| 5.0 to 5.5 | 0.1620 | 0.4352 ± 0.0628 |
| 5.5 to 6.0 | 0.7318 | 0.9928 ± 0.0244 |
| 6.0 to 6.5 | 1.3169 | 1.2022 ± 0.0139 |
| 6.5 to 7.0 | 1.3883 | 1.4351 ± 0.0229 |

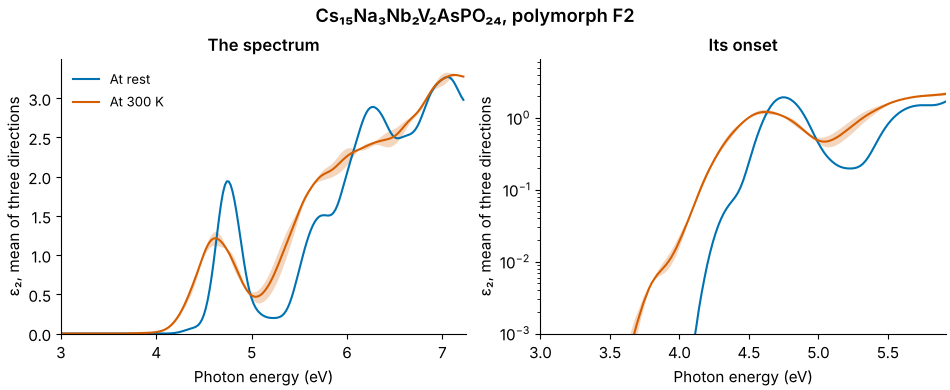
The imaginary part of the permittivity in a supercell of 96 atoms, at rest and displaced as at 300 K, on a linear and a logarithmic scale. The shading spans the two pairs of arrangements. Both curves have the same Gaussian smearing of 0.1 eV.

### Limits

The mesh's least gap at rest is 4.19 eV, against 4.14 eV at the wave vectors where the gap's shift is followed. A mesh this coarse can leave false peaks in either curve, and no finer one was tried.

The smallest areas can follow the smearing's tail and each arrangement's outermost levels, whose least gaps on the mesh are 3.87, 3.75, 3.84 and 3.61 eV. Those depend on the supercell's size, so these shifts aren't the gap's.

Electrons and holes don't interact, the gap is that of r²SCAN+rVV10, and spin–orbit coupling, thermal expansion and polar waves longer than the supercell are left out.

The bars are half the difference between two pairs of arrangements, and at least one in the last digit. They cover sampling alone, and two pairs can agree by chance.

The displacements are those of PET-MAD's harmonic phonons, and DFT's restoring work on them is 1.21 times the harmonic one.

### Wall time and hardware

VASP, r²SCAN+rVV10, self-consistent density and optical spectrum of a supercell of 96 atoms: a median of 43 min of wall time each (26 to 50 over 5 runs, to the nearest minute), on 60 virtual x86-64 CPUs of shared hosts, with one rank on each or on every other one
